# Inelastic neutron scattering: NaLi6Cr8CuO28, polymorph S64

The nominal charges in NaLi6Cr8CuO28 are Na +1, Li +1, Cr +6, Cu +1 and O -2.

The phonons here are calculated in the learned interatomic potential that was used for the structure search.

A neutron that creates a phonon loses that phonon's energy, so the scattering at each momentum transfer Q maps the spectrum. For one mode of angular frequency ω and eigenvector e, the strength is |Σ b·exp(−Q·U·Q/2)·(Q·e)/√m|²·(n + 1)·ħ/(2ω). Σ runs over the primitive cell's N atoms, b is the natural element's coherent scattering length in pymatgen's table, U the atom's mean square displacement, m its mass and n the mode's occupation. The dynamical matrix is taken at Q with the atoms' positions in its phases, so e already holds the phase factor through which the atoms interfere. S(Q, E) is the sum of the strengths in an energy bin, averaged over the directions of Q, and divided by N and by the bin's width. Modes under 0.1 THz are left out.

## Polymorph S64

The phonons are the learned potential's, from a supercell of 3080 atoms. In each of 40 shells of Q, 0.25 1/Å thick, 100 vectors were drawn at random. The table gives S(Q, E) in thousandths of fm² per meV and atom, averaged over ranges of Q in 1/Å. Empty rows are skipped. Below the optical modes the scattering comes from few of the vectors, and is the least sure. Warming fills the low modes, but its thermal factor also weakens every one-phonon line, so the warm spectrum can lie under the cold one at high energies.

| Energy (meV) | 20 K, Q 0 to 2 | 20 K, Q 2 to 4 | 20 K, Q 4 to 6 | 20 K, Q 6 to 8 | 20 K, Q 8 to 10 | 300 K, Q 2 to 10 |
| --- | --- | --- | --- | --- | --- | --- |
| 0.0 to 2.6 | 0.9 | 7.9 | 9.1 | 76.2 | 64.7 | 149.3 |
| 2.6 to 5.2 | 4.4 | 46.0 | 129.3 | 204.7 | 269.2 | 327.4 |
| 5.2 to 7.8 | 6.4 | 63.8 | 185.5 | 281.8 | 400.0 | 348.2 |
| 7.8 to 10.4 | 4.7 | 50.7 | 143.7 | 224.4 | 319.9 | 224.9 |
| 10.4 to 13.0 | 3.8 | 35.4 | 100.7 | 154.7 | 226.9 | 138.4 |
| 13.0 to 15.6 | 3.0 | 29.4 | 80.9 | 125.6 | 179.6 | 97.6 |
| 15.6 to 18.2 | 2.8 | 24.2 | 62.2 | 102.5 | 141.7 | 72.6 |
| 18.2 to 20.8 | 2.4 | 18.6 | 50.2 | 82.6 | 116.7 | 55.3 |
| 20.8 to 23.4 | 1.1 | 9.7 | 24.5 | 41.3 | 59.4 | 26.2 |
| 23.4 to 26.0 | 0.7 | 5.6 | 14.8 | 24.2 | 34.7 | 14.4 |
| 26.0 to 28.6 | 2.1 | 17.0 | 44.4 | 67.2 | 97.0 | 33.2 |
| 28.6 to 31.2 | 2.1 | 13.8 | 35.3 | 52.6 | 78.4 | 26.0 |
| 31.2 to 33.8 | 1.7 | 9.5 | 24.7 | 39.1 | 55.8 | 18.5 |
| 33.8 to 36.4 | 0.6 | 4.3 | 11.0 | 17.2 | 24.2 | 8.9 |
| 36.4 to 39.0 | 0.5 | 3.2 | 7.9 | 13.1 | 18.3 | 5.6 |
| 39.0 to 41.6 | 2.2 | 12.6 | 32.5 | 53.1 | 71.4 | 18.5 |
| 41.6 to 44.2 | 1.3 | 8.4 | 20.9 | 35.9 | 49.0 | 14.7 |
| 44.2 to 46.8 | 3.0 | 17.2 | 43.3 | 76.4 | 101.5 | 27.8 |
| 46.8 to 49.4 | 2.6 | 13.3 | 33.7 | 58.9 | 80.9 | 23.2 |
| 49.4 to 52.0 | 1.7 | 8.2 | 20.2 | 35.9 | 50.2 | 15.2 |
| 52.0 to 54.6 | 0.8 | 4.0 | 9.7 | 17.6 | 24.4 | 7.7 |
| 54.6 to 57.2 | 0.0 | 0.1 | 0.3 | 0.4 | 0.5 | 0.2 |
| 57.2 to 59.8 | 0.4 | 1.6 | 3.9 | 6.6 | 10.3 | 3.3 |
| 65.0 to 67.6 | 0.4 | 2.0 | 4.9 | 7.9 | 12.1 | 2.7 |
| 67.6 to 70.2 | 0.4 | 2.0 | 4.7 | 8.0 | 12.1 | 2.3 |
| 70.2 to 72.8 | 0.0 | 0.2 | 0.5 | 0.8 | 1.2 | 0.3 |
| 83.2 to 85.8 | 0.1 | 0.2 | 0.6 | 1.1 | 1.9 | 0.5 |
| 85.8 to 88.4 | 0.2 | 0.8 | 1.8 | 3.6 | 4.5 | 1.4 |
| 91.0 to 93.6 | 0.0 | 0.1 | 0.3 | 0.7 | 0.9 | 0.2 |
| 93.6 to 96.2 | 0.1 | 0.9 | 2.1 | 3.9 | 4.8 | 1.3 |
| 96.2 to 98.8 | 0.2 | 1.4 | 3.1 | 5.3 | 7.8 | 1.8 |
| 98.8 to 101.4 | 0.1 | 1.1 | 2.6 | 4.5 | 7.0 | 1.4 |
| 101.4 to 104.0 | 0.1 | 0.4 | 1.0 | 1.7 | 2.8 | 0.6 |
| 104.0 to 106.6 | 0.0 | 0.0 | 0.2 | 0.2 | 0.4 | 0.1 |
| 106.6 to 109.2 | 0.2 | 0.9 | 2.3 | 4.2 | 5.6 | 1.7 |
| 109.2 to 111.8 | 0.2 | 0.9 | 2.1 | 4.5 | 5.7 | 1.7 |
| 111.8 to 114.4 | 0.6 | 2.7 | 6.4 | 12.5 | 17.2 | 4.9 |
| 114.4 to 117.0 | 0.7 | 3.4 | 7.2 | 15.2 | 20.7 | 5.7 |
| 117.0 to 119.6 | 0.5 | 3.9 | 8.0 | 15.4 | 20.1 | 5.9 |
| 119.6 to 122.2 | 0.4 | 3.4 | 6.9 | 13.6 | 17.3 | 4.9 |
| 122.2 to 124.8 | 0.2 | 2.0 | 3.9 | 7.8 | 9.8 | 2.7 |
| 124.8 to 127.4 | 0.3 | 2.1 | 4.1 | 8.7 | 10.2 | 2.8 |
| 127.4 to 130.0 | 0.0 | 0.0 | 0.1 | 0.1 | 0.2 | 0.0 |

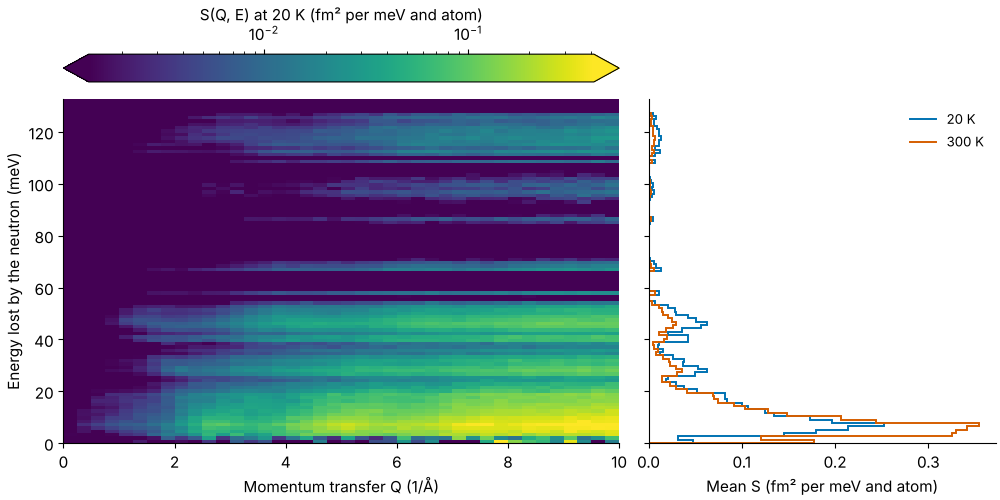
The coherent one-phonon scattering by a powder of S64 at 20 K (left, on a logarithmic scale), and its mean over Q from 2 to 10 1/Å at two temperatures (right). The speckle comes from sampling 100 vectors in each shell of Q.

These are the peaks of the mean spectrum at 20 K. A peak is a bin, 1.30 meV wide, that stands over three combined standard errors above the dip between it and any higher one. The search starts after the first bin that lies wholly above 0.1 THz, and at most the ten highest are listed.

| Energy (meV) | THz | S (fm² per meV and atom) | Standard error of S over ten batches of directions |
| --- | --- | --- | --- |
| 7.2 | 1.73 | 0.2519 | ±0.0018 |
| 28.0 | 6.76 | 0.0624 | ±0.0012 |
| 35.8 | 8.65 | 0.0159 | ±0.0002 |
| 39.7 | 9.59 | 0.0425 | ±0.0010 |
| 46.2 | 11.16 | 0.0632 | ±0.0007 |
| 57.9 | 13.99 | 0.0112 | ±0.0002 |
| 67.0 | 16.19 | 0.0135 | ±0.0003 |
| 112.5 | 27.20 | 0.0128 | ±0.0003 |
| 117.7 | 28.45 | 0.0129 | ±0.0001 |
| 125.5 | 30.34 | 0.0077 | ±0.0001 |

## Limits

As a test, six supercells were drawn from the harmonic phonons' own distribution of displacements, with zero-point motion. This is the rms force that the harmonic constants miss in them, as a share of the whole, at the first of 100, 300 and 600 K where it passes 40%. The test's supercell is smaller than the phonons', and has harmonic constants of its own. A large share need not shift an element's mean frequency much.

| T (K) | All atoms of S64 | Li | O | Na | Cr | Cu |
| --- | --- | --- | --- | --- | --- | --- |
| 300 | 38% | 51% | 43% | 69% | 28% | 47% |
| 600 | 55% | 66% | 64% | 73% | 39% | 73% |

The bars cover the sampling alone. Incoherent scattering, absorption, scattering by several phonons and the modes' widths are left out, as is which Q and E an instrument can reach. For these phonons DFT's structure of S64 was relaxed afresh in the learned potential, which changed it by 2.9% in volume and up to 0.31 Å in an atom's place. The phonons are those of the result, which can differ from the search's structure too. In S64 55% of the rms force at 600 K isn't harmonic, so its values at that temperature and above are rough. For Na in S64 69% of the rms force isn't harmonic at 300 K, so that element's motion is rough from there. No separate long-range electric term is added to the phonons, so the splitting of longitudinal from transverse optical modes is missing at Γ and rough near it.
